# Powder patterns and thermal motion: BaCaPb4Br2O5, polymorph F1

DFT here is VASP in r²SCAN+rVV10.

The nominal charges in BaCaPb4Br2O5 are Ba +2, Ca +2, Pb +2, Br -1 and O -2.

The phonons here are calculated in the learned interatomic potential that was used for the structure search.

A powder pattern is how a laboratory would recognise the phase. The lines' places follow from the cell by Bragg's law, λ = 2d sin θ, and their strengths from the structure factor F = Σ f·exp(−2π² g·U·g)·exp(2πi g·r), summed over the atoms. Here g is the reciprocal vector of length 1/d, r an atom's place, U its tensor of mean square displacements, and f its scattering strength. For X-rays f starts at the atomic number and falls with sin θ/λ, and for neutrons it's a fixed length, which doesn't grow with the atomic number. Both come from standard tables for neutral, natural atoms. The wavelength is set to λ = 1.5406 Å (copper Kα₁) throughout.

Polymorph F1's values are those of ordering F1-1 (Pnma, 52 atoms) alone. It stands for 100% of the weight at 300 K, which is its own and that of any other orderings that weren't calculated and are assigned to it. It is periodic, so disorder among the sites isn't included.

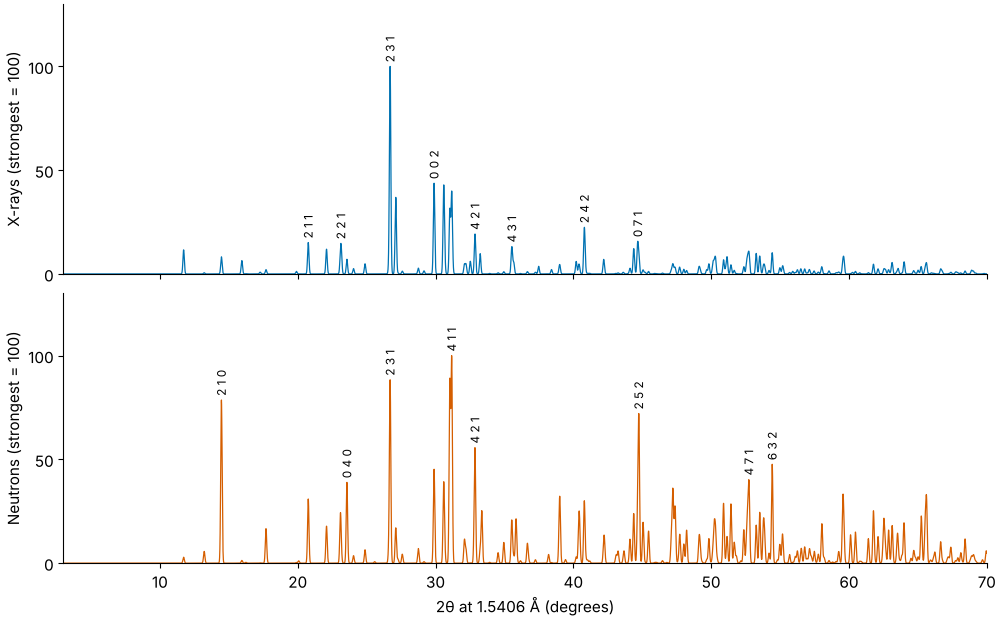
The calculated powder pattern of F1, for X-rays (top) and neutrons (bottom). Lines are given a full width of 0.12°, and some strong peaks are labelled, in the conventional cell of F1, by the reflection that adds the most at their top.

## Polymorph F1

DFT's static cell, in Pnma, has a = 13.258, b = 15.151 and c = 5.965 Å, with α = 90.0°, β = 90.0° and γ = 90.0°. The thermal strain comes from the learned potential's phonons in twelve strained cells. To first order it is the elastic compliance times Σ E·γ/V, where E is a mode's energy with its zero-point part, γ its Grüneisen tensor and V the volume. At 300 K that gives 0.99%, −0.43% and 0.14% along a, b and c. The cell then has a = 13.389, b = 15.087 and c = 5.973 Å, with α = 90.0°, β = 90.0° and γ = 90.0°, which is 0.7% larger in volume. The fractional coordinates are left as DFT's.

### Thermal motion

An atom of mass m has U = Σ E·e·e*/(m·ω²), averaged over the mesh's wave vectors and summed over the branches, where E is a mode's energy with its zero-point part and e the atom's part of its eigenvector. These come from the learned potential's harmonic phonons, on a mesh of 12×6×4. A finite mesh misses a little of the longest waves' motion. At 300 K the distinct sites have the following, in Å², with B = 8π²U for the mean.

| Element and Wyckoff letter | x | y | z | Least U | Middle | Greatest | Mean U | B |
| --- | --- | --- | --- | --- | --- | --- | --- | --- |
| O d | 0.3482 | 0.1442 | 0.5448 | 0.0093 | 0.0147 | 0.0209 | 0.0150 | 1.18 |
| O c | 0.0261 | 0.2500 | 0.7959 | 0.0129 | 0.0165 | 0.0165 | 0.0153 | 1.21 |
| O d | 0.1319 | 0.8476 | 0.5576 | 0.0092 | 0.0147 | 0.0201 | 0.0147 | 1.16 |
| Ca c | 0.4325 | 0.2500 | 0.3312 | 0.0101 | 0.0119 | 0.0157 | 0.0126 | 0.99 |
| Br d | 0.1138 | 0.1215 | 0.2338 | 0.0136 | 0.0188 | 0.0380 | 0.0235 | 1.85 |
| Ba c | 0.2366 | 0.2500 | 0.8133 | 0.0098 | 0.0127 | 0.0191 | 0.0139 | 1.10 |
| Pb d | 0.4748 | 0.1147 | 0.7869 | 0.0101 | 0.0116 | 0.0157 | 0.0124 | 0.98 |
| Pb d | 0.3176 | 0.0492 | 0.2835 | 0.0116 | 0.0146 | 0.0151 | 0.0138 | 1.09 |

| T (K) | Mean U of O | Mean U of Ca | Mean U of Br | Mean U of Ba | Mean U of Pb |
| --- | --- | --- | --- | --- | --- |
| 0 | 0.0038 | 0.0025 | 0.0030 | 0.0017 | 0.0013 |
| 100 | 0.0065 | 0.0050 | 0.0083 | 0.0049 | 0.0045 |
| 200 | 0.0105 | 0.0087 | 0.0158 | 0.0093 | 0.0088 |
| 300 | 0.0149 | 0.0126 | 0.0235 | 0.0139 | 0.0131 |
| 400 | 0.0194 | 0.0166 | 0.0312 | 0.0185 | 0.0174 |
| 600 | 0.0287 | 0.0247 | 0.0467 | 0.0276 | 0.0261 |
| 900 | 0.0427 | 0.0369 | 0.0700 | 0.0414 | 0.0391 |

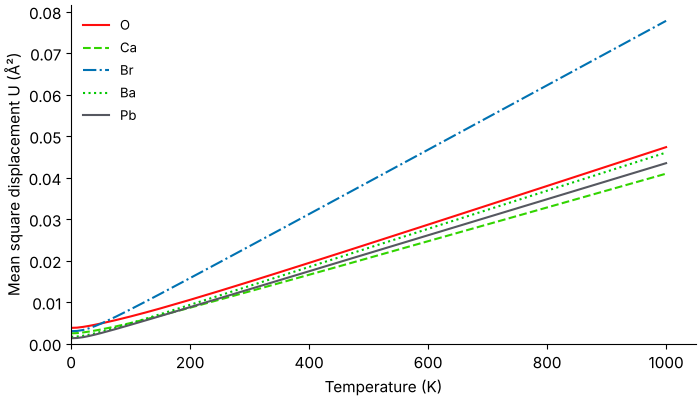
The harmonic mean square displacement along one direction in F1, averaged over directions and over each element's atoms. What remains at 0 K is zero-point motion.

### The strongest X-ray line, worked through

For 2 3 1, d = 3.3355 Å, so 2θ = 26.70° and sin θ/λ = 0.1499 per Å. Each element's sum is over its atoms in the calculated cell of 52, and holds their phases and thermal factors.

| Element | f (electrons) | Sum, real part | Imaginary part |
| --- | --- | --- | --- |
| O | 6.47 | −3.766 | 0.000 |
| Ca | 15.73 | 2.256 | 0.000 |
| Br | 30.10 | −0.837 | 0.000 |
| Ba | 47.85 | 3.541 | 0.000 |
| Pb | 73.64 | 10.036 | 0.000 |

Adding f times each sum gives |F| = 894.4 electrons. The line's strength is |F|² times the number of equivalent reflections, 8, times the Lorentz and polarisation factor (1 + cos²2θ)/(sin²θ·cos θ) = 34.7. Neutrons have the same form without the factor 1 + cos²2θ.

### Lines

From 2θ = 3.1° to 70°, 194 distinct reflections reach 1% of the strongest for X-rays or for neutrons. These are the 150 strongest. Reflections that overlap are listed apart.

| h k l | d (Å) | 2θ (°) | Equivalents | X-ray F (electrons) | X-ray strength (strongest = 100) | Neutron F (fm) | Neutron strength (strongest = 100) |
| --- | --- | --- | --- | --- | --- | --- | --- |
| 0 2 0 | 7.5434 | 11.72 | 2 | 261.6 | 11.7 | 15.4 | 2.9 |
| 2 0 0 | 6.6945 | 13.21 | 2 | 65.2 | 0.6 | 24.4 | 5.8 |
| 2 1 0 | 6.1191 | 14.46 | 4 | 192.9 | 8.3 | 70.4 | 80.8 |
| 0 1 1 | 5.5537 | 15.95 | 4 | 188.6 | 6.5 | 10.0 | 1.3 |
| 2 2 0 | 5.0071 | 17.70 | 4 | 119.0 | 2.1 | 39.5 | 17.1 |
| 2 1 1 | 4.2744 | 20.76 | 8 | 267.8 | 15.2 | 44.5 | 31.8 |
| 2 3 0 | 4.0208 | 22.09 | 4 | 358.7 | 12.0 | 50.7 | 18.3 |
| 0 3 1 | 3.8470 | 23.10 | 4 | 308.9 | 8.1 | 60.2 | 23.6 |
| 2 2 1 | 3.8372 | 23.16 | 8 | 236.8 | 9.5 | 14.2 | 2.6 |
| 0 4 0 | 3.7717 | 23.57 | 2 | 417.8 | 7.1 | 112.9 | 40.0 |
| 1 3 1 | 3.6974 | 24.05 | 8 | 128.6 | 2.6 | 17.5 | 3.7 |
| 3 0 1 | 3.5753 | 24.88 | 4 | 260.5 | 4.9 | 34.3 | 6.6 |
| 4 0 0 | 3.3473 | 26.61 | 2 | 267.4 | 2.3 | 46.2 | 5.3 |
| 2 3 1 | 3.3355 | 26.70 | 8 | 894.4 | 100.0 | 95.4 | 89.9 |
| 2 4 0 | 3.2861 | 27.11 | 4 | 782.4 | 37.0 | 60.3 | 17.5 |
| 3 2 1 | 3.2307 | 27.59 | 8 | 107.8 | 1.4 | 21.9 | 4.4 |
| 1 4 1 | 3.1023 | 28.75 | 8 | 162.1 | 2.8 | 29.0 | 7.2 |
| 0 0 2 | 2.9866 | 29.89 | 2 | 1336.4 | 43.9 | 152.8 | 46.5 |
| 4 0 1 | 2.9200 | 30.59 | 4 | 908.3 | 38.6 | 99.0 | 37.4 |
| 1 0 2 | 2.9150 | 30.65 | 4 | 326.6 | 5.0 | 6.4 | 0.2 |
| 3 3 1 | 2.9139 | 30.66 | 8 | 185.9 | 3.2 | 28.4 | 6.1 |
| 2 4 1 | 2.8791 | 31.04 | 8 | 581.4 | 30.7 | 109.2 | 88.5 |
| 4 1 1 | 2.8668 | 31.17 | 8 | 642.3 | 37.1 | 116.5 | 100.0 |
| 1 1 2 | 2.8620 | 31.23 | 8 | 207.3 | 3.8 | 3.9 | 0.1 |
| 4 3 0 | 2.7865 | 32.10 | 4 | 326.5 | 4.5 | 56.9 | 11.3 |
| 0 2 2 | 2.7769 | 32.21 | 4 | 330.9 | 4.6 | 43.5 | 6.5 |
| 2 5 0 | 2.7508 | 32.52 | 4 | 387.2 | 6.1 | 5.8 | 0.1 |
| 2 0 2 | 2.7275 | 32.81 | 4 | 98.9 | 0.4 | 51.3 | 8.8 |
| 4 2 1 | 2.7231 | 32.86 | 8 | 487.5 | 19.1 | 87.7 | 51.4 |
| 0 5 1 | 2.6932 | 33.24 | 4 | 500.5 | 9.8 | 43.9 | 6.3 |
| 2 1 2 | 2.6840 | 33.36 | 8 | 10.6 | 0.0 | 62.7 | 25.6 |
| 3 4 1 | 2.5948 | 34.54 | 8 | 89.3 | 0.6 | 29.2 | 5.2 |
| 2 2 2 | 2.5650 | 34.95 | 8 | 124.0 | 1.1 | 41.5 | 10.3 |
| 4 3 1 | 2.5252 | 35.52 | 8 | 379.7 | 9.8 | 55.1 | 17.6 |
| 1 3 2 | 2.5219 | 35.57 | 8 | 263.3 | 4.7 | 30.7 | 5.4 |
| 0 6 0 | 2.5145 | 35.68 | 2 | 556.6 | 5.2 | 46.6 | 3.1 |
| 4 4 0 | 2.5035 | 35.84 | 4 | 6.8 | 0.0 | 86.8 | 21.4 |
| 3 1 2 | 2.4492 | 36.66 | 8 | 133.3 | 1.1 | 41.7 | 9.5 |
| 2 3 2 | 2.3976 | 37.48 | 8 | 247.7 | 3.7 | 2.3 | 0.0 |
| 2 6 0 | 2.3539 | 38.20 | 4 | 2.5 | 0.0 | 40.9 | 4.2 |
| 0 4 2 | 2.3414 | 38.41 | 4 | 273.2 | 2.1 | 10.9 | 0.3 |
| 4 4 1 | 2.3089 | 38.98 | 8 | 180.4 | 1.8 | 48.4 | 11.4 |
| 1 4 2 | 2.3064 | 39.02 | 8 | 222.3 | 2.7 | 65.8 | 21.1 |
| 3 5 1 | 2.3059 | 39.03 | 8 | 96.1 | 0.5 | 27.0 | 3.6 |
| 4 5 0 | 2.2412 | 40.21 | 4 | 484.9 | 6.1 | 36.6 | 3.1 |
| 6 0 0 | 2.2315 | 40.39 | 2 | 507.2 | 3.3 | 108.3 | 13.4 |
| 4 0 2 | 2.2285 | 40.44 | 4 | 300.8 | 2.3 | 84.5 | 16.3 |
| 2 4 2 | 2.2101 | 40.79 | 8 | 638.4 | 20.3 | 82.3 | 30.5 |
| 6 1 0 | 2.2075 | 40.85 | 4 | 372.4 | 3.4 | 12.1 | 0.3 |
| 4 1 2 | 2.2046 | 40.90 | 8 | 79.4 | 0.3 | 22.1 | 2.2 |
| 6 2 0 | 2.1398 | 42.20 | 4 | 531.7 | 6.5 | 58.1 | 7.2 |
| 4 2 2 | 2.1372 | 42.25 | 8 | 139.8 | 0.9 | 45.9 | 8.9 |
| 1 5 2 | 2.0965 | 43.11 | 8 | 18.3 | 0.0 | 27.8 | 3.1 |
| 6 0 1 | 2.0904 | 43.25 | 4 | 152.5 | 0.5 | 53.9 | 5.9 |
| 6 1 1 | 2.0706 | 43.68 | 8 | 39.7 | 0.1 | 36.9 | 5.4 |
| 2 7 0 | 2.0516 | 44.11 | 4 | 318.5 | 2.1 | 77.6 | 11.8 |
| 6 3 0 | 2.0397 | 44.38 | 4 | 731.3 | 11.0 | 109.9 | 23.4 |
| 0 7 1 | 2.0273 | 44.66 | 4 | 826.5 | 13.9 | 111.6 | 23.9 |
| 2 5 2 | 2.0234 | 44.75 | 8 | 440.6 | 7.9 | 134.2 | 68.8 |
| 4 6 0 | 2.0104 | 45.06 | 4 | 310.8 | 1.9 | 103.4 | 20.2 |
| 5 0 2 | 1.9938 | 45.46 | 4 | 249.3 | 1.2 | 92.3 | 15.8 |
| 5 2 2 | 1.9276 | 47.11 | 8 | 214.9 | 1.7 | 56.3 | 11.1 |
| 0 6 2 | 1.9235 | 47.21 | 4 | 493.6 | 4.4 | 138.9 | 33.6 |
| 6 4 0 | 1.9205 | 47.29 | 4 | 263.6 | 1.2 | 60.1 | 6.3 |
| 4 4 2 | 1.9186 | 47.34 | 8 | 120.8 | 0.5 | 31.2 | 3.4 |
| 3 5 2 | 1.9169 | 47.39 | 8 | 270.2 | 2.6 | 84.1 | 24.5 |
| 1 2 3 | 1.9055 | 47.69 | 8 | 8.0 | 0.0 | 24.8 | 2.1 |
| 4 6 1 | 1.9054 | 47.69 | 8 | 245.2 | 2.1 | 18.4 | 1.2 |
| 1 6 2 | 1.9040 | 47.73 | 8 | 203.3 | 1.4 | 58.5 | 11.7 |
| 2 1 3 | 1.8934 | 48.01 | 8 | 255.2 | 2.2 | 52.9 | 9.5 |
| 0 8 0 | 1.8858 | 48.22 | 2 | 440.5 | 1.7 | 139.4 | 16.3 |
| 5 3 2 | 1.8534 | 49.12 | 8 | 303.2 | 3.0 | 55.3 | 10.0 |
| 0 3 3 | 1.8512 | 49.18 | 4 | 190.0 | 0.6 | 56.8 | 5.2 |
| 2 2 3 | 1.8502 | 49.21 | 8 | 204.5 | 1.4 | 30.3 | 3.0 |
| 6 4 1 | 1.8284 | 49.83 | 8 | 392.5 | 4.9 | 61.7 | 12.1 |
| 3 0 3 | 1.8183 | 50.13 | 4 | 566.5 | 5.0 | 60.2 | 5.7 |
| 2 8 0 | 1.8152 | 50.22 | 4 | 545.1 | 4.6 | 103.9 | 17.0 |
| 4 7 0 | 1.8121 | 50.31 | 4 | 690.4 | 7.4 | 99.4 | 15.5 |
| 7 1 1 | 1.8085 | 50.42 | 8 | 46.2 | 0.1 | 27.7 | 2.4 |
| 4 5 2 | 1.7926 | 50.90 | 8 | 475.5 | 6.8 | 96.6 | 28.7 |
| 6 0 2 | 1.7876 | 51.05 | 4 | 396.1 | 2.4 | 21.4 | 0.7 |
| 2 3 3 | 1.7843 | 51.15 | 8 | 515.6 | 8.0 | 65.4 | 13.0 |
| 6 1 2 | 1.7752 | 51.43 | 8 | 386.7 | 4.4 | 98.5 | 29.3 |
| 3 2 3 | 1.7677 | 51.67 | 8 | 242.4 | 1.7 | 54.1 | 8.8 |
| 5 4 2 | 1.7626 | 51.83 | 8 | 80.8 | 0.2 | 34.3 | 3.5 |
| 1 4 3 | 1.7458 | 52.37 | 8 | 351.8 | 3.5 | 75.1 | 16.6 |
| 6 2 2 | 1.7395 | 52.57 | 8 | 417.0 | 4.9 | 65.1 | 12.4 |
| 2 8 1 | 1.7368 | 52.66 | 8 | 485.8 | 6.6 | 84.2 | 20.6 |
| 4 7 1 | 1.7341 | 52.75 | 8 | 551.8 | 8.5 | 107.1 | 33.2 |
| 1 7 2 | 1.7330 | 52.78 | 8 | 174.8 | 0.9 | 35.1 | 3.6 |
| 6 5 1 | 1.7183 | 53.27 | 8 | 603.6 | 9.9 | 81.3 | 18.8 |
| 4 0 3 | 1.7112 | 53.51 | 4 | 640.4 | 5.5 | 106.2 | 16.0 |
| 3 3 3 | 1.7100 | 53.55 | 8 | 377.4 | 3.8 | 62.7 | 11.1 |
| 2 4 3 | 1.7029 | 53.79 | 8 | 366.1 | 3.6 | 81.6 | 18.7 |
| 4 1 3 | 1.7003 | 53.88 | 8 | 358.1 | 3.4 | 66.6 | 12.4 |
| 2 7 2 | 1.6910 | 54.20 | 8 | 254.4 | 1.7 | 42.3 | 5.0 |
| 6 3 2 | 1.6844 | 54.43 | 8 | 628.7 | 10.3 | 133.3 | 49.0 |
| 4 2 3 | 1.6688 | 54.98 | 8 | 313.1 | 2.5 | 53.9 | 7.9 |
| 8 1 0 | 1.6634 | 55.17 | 4 | 475.6 | 2.8 | 96.8 | 12.6 |
| 1 5 3 | 1.6492 | 55.69 | 8 | 170.2 | 0.7 | 40.0 | 4.3 |
| 3 4 3 | 1.6379 | 56.11 | 8 | 171.1 | 0.7 | 35.1 | 3.2 |
| 8 2 0 | 1.6339 | 56.26 | 4 | 410.1 | 2.0 | 68.0 | 6.0 |
| 3 7 2 | 1.6274 | 56.50 | 8 | 316.7 | 2.4 | 31.0 | 2.5 |
| 2 9 0 | 1.6261 | 56.55 | 4 | 106.6 | 0.1 | 65.6 | 5.6 |
| 4 3 3 | 1.6200 | 56.78 | 8 | 321.3 | 2.4 | 55.9 | 8.1 |
| 7 0 2 | 1.6107 | 57.14 | 4 | 320.7 | 1.2 | 70.3 | 6.3 |
| 6 6 1 | 1.6075 | 57.27 | 8 | 46.2 | 0.0 | 35.4 | 3.2 |
| 7 1 2 | 1.6016 | 57.50 | 8 | 45.7 | 0.0 | 39.3 | 3.9 |
| 0 8 2 | 1.5946 | 57.77 | 4 | 281.3 | 0.9 | 59.5 | 4.4 |
| 8 3 0 | 1.5880 | 58.03 | 4 | 455.6 | 2.3 | 120.2 | 18.0 |
| 4 8 1 | 1.5842 | 58.19 | 8 | 77.9 | 0.1 | 30.5 | 2.3 |
| 4 4 3 | 1.5583 | 59.25 | 8 | 116.3 | 0.3 | 42.9 | 4.4 |
| 2 8 2 | 1.5512 | 59.55 | 8 | 478.1 | 4.8 | 103.4 | 25.6 |
| 6 7 0 | 1.5503 | 59.59 | 4 | 203.0 | 0.4 | 53.8 | 3.5 |
| 4 7 2 | 1.5492 | 59.63 | 8 | 546.0 | 6.3 | 72.5 | 12.6 |
| 6 5 2 | 1.5380 | 60.11 | 8 | 84.3 | 0.1 | 77.2 | 14.1 |
| 8 4 0 | 1.5298 | 60.47 | 4 | 347.4 | 1.2 | 114.7 | 15.4 |
| 0 10 0 | 1.5087 | 61.40 | 2 | 359.0 | 0.6 | 145.7 | 12.1 |
| 6 7 1 | 1.5005 | 61.77 | 8 | 490.6 | 4.7 | 105.5 | 25.2 |
| 0 0 4 | 1.4933 | 62.11 | 2 | 677.4 | 2.2 | 150.1 | 12.7 |
| 6 0 3 | 1.4857 | 62.46 | 4 | 96.1 | 0.1 | 60.9 | 4.1 |
| 1 0 4 | 1.4841 | 62.54 | 4 | 493.0 | 2.3 | 133.5 | 19.8 |
| 8 4 1 | 1.4820 | 62.64 | 8 | 264.0 | 1.3 | 52.7 | 6.2 |
| 1 1 4 | 1.4770 | 62.87 | 8 | 328.6 | 2.0 | 86.0 | 16.3 |
| 2 10 0 | 1.4718 | 63.12 | 4 | 609.8 | 3.5 | 85.8 | 8.1 |
| 5 4 3 | 1.4712 | 63.15 | 8 | 338.0 | 2.1 | 70.8 | 11.0 |
| 8 5 0 | 1.4636 | 63.51 | 4 | 88.9 | 0.1 | 89.4 | 8.7 |
| 5 7 2 | 1.4636 | 63.51 | 8 | 84.3 | 0.1 | 32.8 | 2.3 |
| 0 7 3 | 1.4625 | 63.57 | 4 | 521.1 | 2.5 | 66.8 | 4.8 |
| 6 6 2 | 1.4570 | 63.84 | 8 | 80.7 | 0.1 | 40.1 | 3.5 |
| 1 7 3 | 1.4539 | 63.99 | 8 | 356.0 | 2.3 | 60.0 | 7.7 |
| 4 9 1 | 1.4538 | 63.99 | 8 | 283.4 | 1.5 | 70.4 | 10.7 |
| 8 1 2 | 1.4532 | 64.02 | 8 | 340.2 | 2.1 | 13.0 | 0.4 |
| 9 0 1 | 1.4436 | 64.50 | 4 | 55.4 | 0.0 | 47.3 | 2.4 |
| 4 8 2 | 1.4396 | 64.70 | 8 | 265.2 | 1.2 | 52.4 | 5.8 |
| 9 1 1 | 1.4370 | 64.83 | 8 | 138.0 | 0.3 | 35.2 | 2.6 |
| 8 2 2 | 1.4334 | 65.01 | 8 | 323.1 | 1.8 | 38.4 | 3.1 |
| 2 10 1 | 1.4290 | 65.24 | 8 | 449.8 | 3.5 | 92.4 | 17.9 |
| 2 9 2 | 1.4281 | 65.28 | 8 | 10.6 | 0.0 | 55.6 | 6.5 |
| 1 3 4 | 1.4234 | 65.53 | 8 | 411.4 | 2.9 | 93.7 | 18.3 |
| 8 5 1 | 1.4215 | 65.62 | 8 | 536.9 | 4.9 | 120.0 | 29.9 |
| 3 1 4 | 1.4099 | 66.23 | 8 | 88.3 | 0.1 | 50.9 | 5.3 |
| 8 3 2 | 1.4021 | 66.65 | 8 | 373.4 | 2.3 | 72.0 | 10.5 |
| 0 4 4 | 1.3884 | 67.39 | 4 | 300.6 | 0.7 | 82.8 | 6.9 |
| 7 0 3 | 1.3794 | 67.90 | 4 | 256.2 | 0.5 | 51.8 | 2.7 |
| 4 10 0 | 1.3754 | 68.12 | 4 | 135.4 | 0.1 | 66.5 | 4.4 |
| 5 8 2 | 1.3701 | 68.42 | 8 | 301.0 | 1.4 | 78.2 | 12.0 |
| 8 4 2 | 1.3616 | 68.91 | 8 | 267.2 | 1.1 | 38.4 | 2.9 |
| 2 4 4 | 1.3595 | 69.03 | 8 | 297.6 | 1.4 | 43.0 | 3.6 |
| 2 11 0 | 1.3436 | 69.96 | 4 | 92.5 | 0.1 | 80.2 | 6.1 |

## Limits

As a test, six supercells were drawn from the harmonic phonons' own distribution of displacements, with zero-point motion. This is the rms force that the harmonic constants miss in them, as a share of the whole, at the first of 100, 300 and 600 K where it passes 40%. The test's supercell is smaller than the phonons', and has harmonic constants of its own. A large share need not shift an element's mean frequency much.

| T (K) | All atoms of F1 | O | Ca | Br | Ba | Pb |
| --- | --- | --- | --- | --- | --- | --- |
| 600 | 36% | 36% | 42% | 38% | 40% | 32% |

Texture, absorption, anomalous scattering and diffuse scattering are left out. Each ordering is periodic, so lines that come only from its order would be weaker, broader or absent in a disordered sample. For Ca in F1 42% of the rms force isn't harmonic at 600 K, so that element's motion is rough from there. No separate long-range electric term is added to the phonons, so the splitting of longitudinal from transverse optical modes is missing at Γ and rough near it.


The expansion behind the warm cell proved to hang on the size of the strains used to find it, so that cell and its lines' angles
  are rough.